# Raman spectra of a single crystal: Y3Ga5B8O24, polymorph F1

The nominal charges in Y3Ga5B8O24 are Y +3, Ga +3, B +3 and O -2.

The state of this polymorph that was run is F1-1.

The modes are from r²SCAN+rVV10, and the response to a field from r²SCAN, in our DFT code.

A single crystal shows a mode's Raman tensor entry by entry. With the laser polarised along i and the analyser along j, a line's area goes as the square of the entry ij, summed over a degenerate mode's partners, times (ν₀ − ν)⁴ (n + 1)/ν, as in a powder. The tensors are those calculated for the Raman spectrum, in the Cartesian axes of the relaxed cell, and are printed in its log.

The largest area is that of the mode at 394 cm⁻¹ (Ag) in the geometry yy, where the squared entry is 0.3413 Å⁴/amu. With that as 100, at 532 nm and 300 K, the areas are:

| cm⁻¹ | Symmetry | xx | yy | zz | yz | xz | xy |
| --- | --- | --- | --- | --- | --- | --- | --- |
| 118.1 | Ag | 0.7 | 0.1 | 0.1 | 5.2 | 1.6 | 0.5 |
| 119.3 | Ag | 0.4 | 2.8 | 0.9 | 1.8 | 3.1 | 0.0 |
| 133.2 | Ag | 1.9 | 7.1 | 0.3 | 0.7 | 0.0 | 6.3 |
| 178.5 | Ag | 0.9 | 0.0 | 1.7 | 3.1 | 0.0 | 5.3 |
| 193.8 | Ag | 19.0 | 1.5 | 1.0 | 0.5 | 0.0 | 0.3 |
| 210.6 | Ag | 0.0 | 3.2 | 0.8 | 2.6 | 1.5 | 0.2 |
| 216.3 | Ag | 0.0 | 49.1 | 3.2 | 2.9 | 0.0 | 6.8 |
| 231.9 | Ag | 3.7 | 0.3 | 2.0 | 4.7 | 4.5 | 13.7 |
| 234.5 | Ag | 10.0 | 2.4 | 0.0 | 0.2 | 3.7 | 6.8 |
| 241.4 | Ag | 17.3 | 15.3 | 0.1 | 6.8 | 5.5 | 14.3 |
| 252.0 | Ag | 1.1 | 10.7 | 0.6 | 5.7 | 0.0 | 2.0 |
| 273.8 | Ag | 0.6 | 8.3 | 0.2 | 0.1 | 1.1 | 3.3 |
| 282.0 | Ag | 0.1 | 9.2 | 2.6 | 0.9 | 0.0 | 5.8 |
| 287.4 | Ag | 6.6 | 3.8 | 0.6 | 0.0 | 0.0 | 0.4 |
| 304.9 | Ag | 8.6 | 0.7 | 7.5 | 0.2 | 0.9 | 0.0 |
| 312.7 | Ag | 0.1 | 0.1 | 21.0 | 0.0 | 0.4 | 0.1 |
| 324.8 | Ag | 0.6 | 6.6 | 30.5 | 3.1 | 8.9 | 1.0 |
| 325.6 | Ag | 0.2 | 2.9 | 4.1 | 6.6 | 5.2 | 2.3 |
| 349.3 | Ag | 0.5 | 1.0 | 5.7 | 0.0 | 0.0 | 0.0 |
| 359.7 | Ag | 30.3 | 5.8 | 0.1 | 4.9 | 16.6 | 13.8 |
| 380.6 | Ag | 8.2 | 0.4 | 2.6 | 3.3 | 2.6 | 10.5 |
| 389.4 | Ag | 7.6 | 22.2 | 0.6 | 67.7 | 15.0 | 74.4 |
| 394.4 | Ag | 83.7 | 100.0 | 0.0 | 24.4 | 75.3 | 13.3 |
| 404.6 | Ag | 26.0 | 1.2 | 5.2 | 0.3 | 2.5 | 0.2 |
| 413.1 | Ag | 5.9 | 0.2 | 1.4 | 5.6 | 0.7 | 4.4 |
| 420.9 | Ag | 3.2 | 19.8 | 1.5 | 8.1 | 2.5 | 0.0 |
| 443.4 | Ag | 0.3 | 0.2 | 0.2 | 5.2 | 1.4 | 3.4 |
| 452.7 | Ag | 23.8 | 1.0 | 0.6 | 10.4 | 2.2 | 17.1 |
| 471.1 | Ag | 6.0 | 21.0 | 3.7 | 0.5 | 0.1 | 4.1 |
| 497.7 | Ag | 30.7 | 24.8 | 17.3 | 0.1 | 0.2 | 0.1 |
| 615.3 | Ag | 1.2 | 3.5 | 4.8 | 0.5 | 1.3 | 2.8 |
| 630.1 | Ag | 6.9 | 2.3 | 1.8 | 1.1 | 2.7 | 0.2 |
| 650.1 | Ag | 7.9 | 0.0 | 0.5 | 9.8 | 1.9 | 0.5 |
| 658.1 | Ag | 0.0 | 5.1 | 1.1 | 2.3 | 30.2 | 10.9 |
| 667.9 | Ag | 0.1 | 30.0 | 2.1 | 17.7 | 0.9 | 0.6 |
| 678.9 | Ag | 10.7 | 4.8 | 3.3 | 0.1 | 0.9 | 0.0 |
| 682.2 | Ag | 4.3 | 6.3 | 1.4 | 1.3 | 1.2 | 1.1 |
| 687.4 | Ag | 6.7 | 3.2 | 0.7 | 0.7 | 3.7 | 0.9 |
| 728.5 | Ag | 4.9 | 0.7 | 3.3 | 10.5 | 0.1 | 1.1 |
| 737.6 | Ag | 0.0 | 0.2 | 0.0 | 0.0 | 0.1 | 0.0 |
| 751.4 | Ag | 13.7 | 16.5 | 14.3 | 0.0 | 0.1 | 0.1 |
| 790.5 | Ag | 1.8 | 1.4 | 4.4 | 0.1 | 0.0 | 0.0 |
| 930.5 | Ag | 4.6 | 5.8 | 48.2 | 0.2 | 0.3 | 0.4 |
| 945.4 | Ag | 7.9 | 6.7 | 26.4 | 0.9 | 0.2 | 0.0 |
| 954.0 | Ag | 15.7 | 14.4 | 33.1 | 0.1 | 0.2 | 0.0 |
| 963.5 | Ag | 17.7 | 17.8 | 53.8 | 0.0 | 0.0 | 0.0 |
| 1210.7 | Ag | 0.3 | 5.4 | 0.1 | 40.7 | 0.2 | 1.4 |
| 1231.0 | Ag | 6.8 | 5.2 | 0.0 | 0.8 | 78.6 | 1.6 |
| 1253.7 | Ag | 14.3 | 6.8 | 0.0 | 0.4 | 42.0 | 1.0 |
| 1260.5 | Ag | 5.7 | 6.4 | 0.1 | 80.5 | 4.4 | 18.7 |
| 1274.0 | Ag | 2.1 | 7.3 | 0.0 | 7.7 | 17.4 | 2.3 |
| 1284.0 | Ag | 0.6 | 0.0 | 0.1 | 18.0 | 0.5 | 3.7 |
| 1324.5 | Ag | 1.0 | 3.8 | 0.3 | 0.7 | 10.7 | 0.0 |
| 1366.2 | Ag | 2.2 | 0.2 | 2.9 | 0.0 | 0.0 | 0.2 |

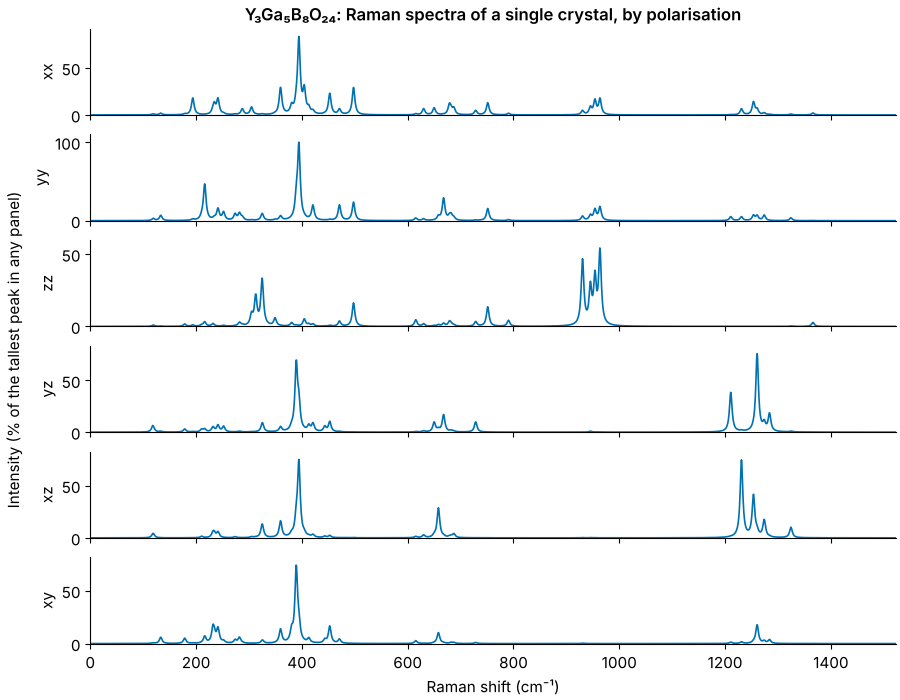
The Raman spectra of a single crystal of polymorph F1 of Y3Ga5B8O24 at 532 nm and 300 K, with resonance left out. Each panel's two letters are the Cartesian axes along which the incoming and the scattered light are polarised, and each has its own scale. Lines are drawn 6 cm⁻¹ wide.
